# Powder patterns and thermal motion: K3Np5Br28, polymorph S101

DFT here is VASP in r²SCAN+rVV10.

The nominal charges in K3Np5Br28 are K +1, Np +5 and Br -1.

The potential here is PET-OMat (pet-omat-s v1.0.0), an open one that learned PBE and covers these elements. It has no spin–orbit coupling, and no bar covers that. Np is given a mass of 237.05, and the heat and damage of radioactive decay are left out.

A powder pattern is how a laboratory would recognise the phase. The lines' places follow from the cell by Bragg's law, λ = 2d sin θ, and their strengths from the structure factor F = Σ f·exp(−2π² g·U·g)·exp(2πi g·r), summed over the atoms. Here g is the reciprocal vector of length 1/d, r an atom's place, U its tensor of mean square displacements, and f its scattering strength. For X-rays f starts at the atomic number and falls with sin θ/λ, and for neutrons it's a fixed length, which doesn't grow with the atomic number. Both come from standard tables for neutral, natural atoms. The wavelength is set to λ = 1.5406 Å (copper Kα₁) throughout.

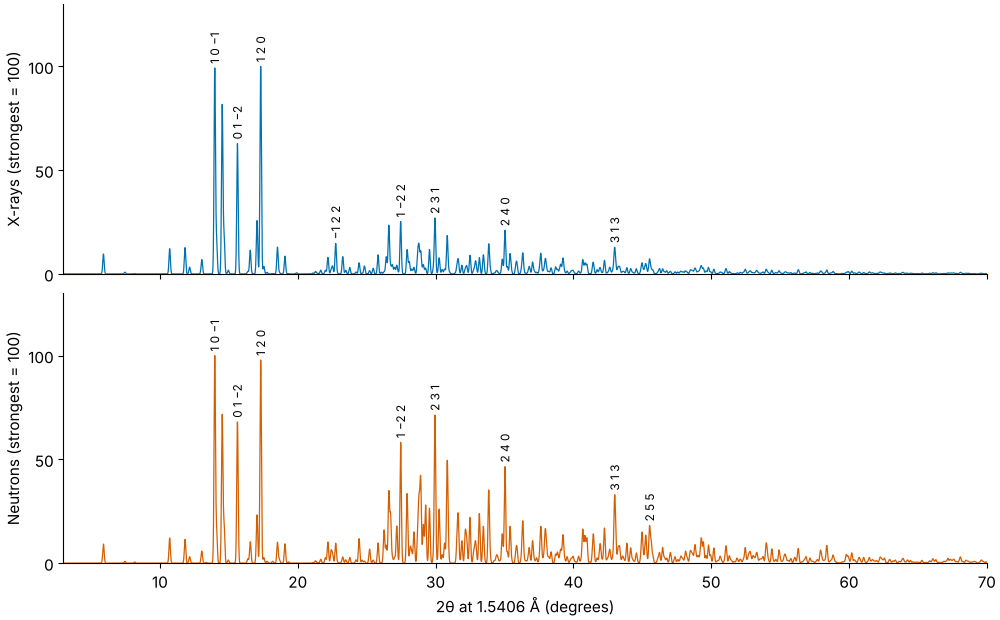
The calculated powder pattern of S101, for X-rays (top) and neutrons (bottom). Lines are given a full width of 0.12°, and some strong peaks are labelled, in the conventional cell of S101, by the reflection that adds the most at their top.

## Polymorph S101

DFT's static cell, in P1, has a = 6.995, b = 12.647 and c = 15.540 Å, with α = 74.7°, β = 89.8° and γ = 76.4°. No thermal expansion could be calculated for it, so that cell is used, and a warm sample's lines would shift.

### Thermal motion

An atom of mass m has U = Σ E·e·e*/(m·ω²), averaged over the mesh's wave vectors and summed over the branches, where E is a mode's energy with its zero-point part and e the atom's part of its eigenvector. These come from PET-OMat's harmonic phonons, on a mesh of 12×6×6. A finite mesh misses a little of the longest waves' motion. At 300 K the distinct sites have the following, in Å², with B = 8π²U for the mean.

| Element and Wyckoff letter | x | y | z | Least U | Middle | Greatest | Mean U | B |
| --- | --- | --- | --- | --- | --- | --- | --- | --- |
| K a | 0.2294 | 0.1226 | 0.4624 | 0.0938 | 0.1274 | 0.3496 | 0.1903 | 15.03 |
| K a | 0.0224 | 0.5556 | 0.5521 | 0.1041 | 0.1369 | 0.1632 | 0.1347 | 10.64 |
| K a | 0.2129 | 0.0661 | 0.1054 | 0.0839 | 0.1251 | 0.2034 | 0.1374 | 10.85 |
| Br a | 0.4832 | 0.9402 | 0.9447 | 0.0854 | 0.1309 | 0.1854 | 0.1339 | 10.57 |
| Br a | 0.0218 | 0.1900 | 0.9062 | 0.0895 | 0.1106 | 0.1644 | 0.1215 | 9.59 |
| Br a | 0.0185 | 0.8772 | 0.0386 | 0.0931 | 0.1454 | 0.2166 | 0.1517 | 11.98 |
| Br a | 0.6275 | 0.1378 | 0.0682 | 0.0843 | 0.1394 | 0.2238 | 0.1492 | 11.78 |
| Br a | 0.5032 | 0.2385 | 0.7985 | 0.0688 | 0.1206 | 0.1565 | 0.1153 | 9.10 |
| Br a | 0.4505 | 0.8113 | 0.2120 | 0.0760 | 0.1267 | 0.2069 | 0.1365 | 10.78 |
| Br a | 0.3673 | 0.2173 | 0.2558 | 0.0992 | 0.1186 | 0.2897 | 0.1692 | 13.36 |
| Br a | 0.7474 | 0.7733 | 0.6529 | 0.1148 | 0.2080 | 0.3857 | 0.2362 | 18.65 |
| Br a | 0.5772 | 0.9145 | 0.4056 | 0.0739 | 0.1557 | 0.2163 | 0.1486 | 11.73 |
| Br a | 0.3506 | 0.7390 | 0.8082 | 0.1530 | 0.1835 | 0.3802 | 0.2389 | 18.86 |
| Br a | 0.8401 | 0.2990 | 0.1700 | 0.1009 | 0.1997 | 0.3409 | 0.2138 | 16.88 |
| Br a | 0.9088 | 0.9931 | 0.7708 | 0.0676 | 0.1105 | 0.1327 | 0.1036 | 8.18 |
| Br a | 0.6509 | 0.4547 | 0.9294 | 0.1256 | 0.2558 | 0.4798 | 0.2871 | 22.66 |
| Br a | 0.8335 | 0.6012 | 0.1372 | 0.1038 | 0.1833 | 0.3258 | 0.2043 | 16.13 |
| Br a | 0.1937 | 0.7996 | 0.5384 | 0.0706 | 0.1418 | 0.1930 | 0.1351 | 10.67 |
| Br a | 0.7856 | 0.0908 | 0.5035 | 0.0738 | 0.1328 | 0.2612 | 0.1560 | 12.31 |
| Br a | 0.5420 | 0.5259 | 0.6848 | 0.0928 | 0.1870 | 0.3281 | 0.2026 | 16.00 |
| Br a | 0.9711 | 0.3965 | 0.3583 | 0.1040 | 0.1686 | 0.2445 | 0.1724 | 13.61 |
| Br a | 0.5760 | 0.6066 | 0.4411 | 0.0762 | 0.1423 | 0.2044 | 0.1410 | 11.13 |
| Br a | 0.9186 | 0.2978 | 0.6238 | 0.0668 | 0.1236 | 0.1706 | 0.1203 | 9.50 |
| Br a | 0.2022 | 0.4174 | 0.0333 | 0.0904 | 0.2636 | 0.4724 | 0.2755 | 21.75 |
| Br a | 0.3873 | 0.0394 | 0.6682 | 0.0708 | 0.1312 | 0.2337 | 0.1452 | 11.47 |
| Br a | 0.0454 | 0.0042 | 0.3072 | 0.0834 | 0.0958 | 0.1869 | 0.1220 | 9.64 |
| Br a | 0.8554 | 0.7051 | 0.8965 | 0.1034 | 0.2478 | 0.3994 | 0.2502 | 19.76 |
| Br a | 0.0484 | 0.4899 | 0.7768 | 0.1636 | 0.2404 | 0.3021 | 0.2354 | 18.58 |
| Br a | 0.3584 | 0.5168 | 0.2202 | 0.0964 | 0.2245 | 0.4217 | 0.2475 | 19.54 |
| Br a | 0.0390 | 0.7037 | 0.3416 | 0.0827 | 0.1303 | 0.1786 | 0.1305 | 10.31 |
| Br a | 0.3867 | 0.3449 | 0.5243 | 0.0889 | 0.1278 | 0.2223 | 0.1464 | 11.56 |
| Np a | 0.7639 | 0.0557 | 0.9278 | 0.0771 | 0.0885 | 0.1084 | 0.0913 | 7.21 |
| Np a | 0.0956 | 0.4108 | 0.1957 | 0.0722 | 0.1147 | 0.1507 | 0.1125 | 8.89 |
| Np a | 0.6460 | 0.1730 | 0.6429 | 0.0673 | 0.0908 | 0.0975 | 0.0852 | 6.73 |
| Np a | 0.3146 | 0.8053 | 0.3736 | 0.0622 | 0.0876 | 0.0923 | 0.0807 | 6.37 |
| Np a | 0.6964 | 0.6154 | 0.7924 | 0.0916 | 0.1131 | 0.2337 | 0.1461 | 11.54 |

| T (K) | Mean U of K | Mean U of Br | Mean U of Np |
| --- | --- | --- | --- |
| 0 | 0.0085 | 0.0057 | 0.0024 |
| 100 | 0.0523 | 0.0586 | 0.0345 |
| 200 | 0.1031 | 0.1166 | 0.0688 |
| 300 | 0.1542 | 0.1746 | 0.1032 |
| 400 | 0.2053 | 0.2328 | 0.1375 |
| 600 | 0.3078 | 0.3490 | 0.2062 |
| 900 | 0.4616 | 0.5235 | 0.3093 |

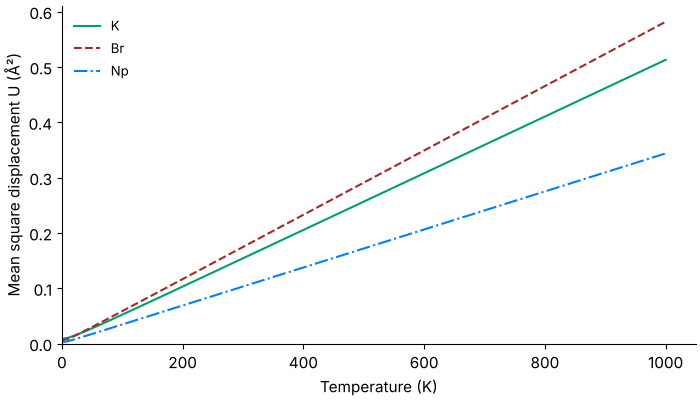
The harmonic mean square displacement along one direction in S101, averaged over directions and over each element's atoms. What remains at 0 K is zero-point motion.

### The strongest X-ray line, worked through

For 1 0 −1, d = 6.3292 Å, so 2θ = 13.98° and sin θ/λ = 0.0790 per Å. Each element's sum is over its atoms in the calculated cell of 36, and holds their phases and thermal factors.

| Element | f (electrons) | Sum, real part | Imaginary part |
| --- | --- | --- | --- |
| K | 17.36 | −0.082 | −0.133 |
| Br | 33.33 | 1.575 | −0.952 |
| Np | 89.04 | 3.853 | −2.219 |

Adding f times each sum gives |F| = 457.2 electrons. The line's strength is |F|² times the number of equivalent reflections, 2, times the Lorentz and polarisation factor (1 + cos²2θ)/(sin²θ·cos θ) = 132.1. Neutrons have the same form without the factor 1 + cos²2θ.

### Lines

From 2θ = 3.1° to 70°, 320 distinct reflections reach 1% of the strongest for X-rays or for neutrons. These are the 150 strongest. Reflections that overlap are listed apart.

| h k l | d (Å) | 2θ (°) | Equivalents | X-ray F (electrons) | X-ray strength (strongest = 100) | Neutron F (fm) | Neutron strength (strongest = 100) |
| --- | --- | --- | --- | --- | --- | --- | --- |
| 0 0 1 | 14.9584 | 5.90 | 2 | 59.7 | 9.7 | 7.7 | 9.2 |
| 0 1 −1 | 8.2547 | 10.71 | 2 | 122.3 | 12.3 | 15.9 | 12.2 |
| 0 0 2 | 7.4792 | 11.82 | 2 | 138.2 | 12.8 | 17.1 | 11.5 |
| 0 1 2 | 7.2749 | 12.16 | 2 | 72.2 | 3.3 | 9.1 | 3.1 |
| 1 0 0 | 6.7849 | 13.04 | 2 | 112.9 | 7.0 | 13.4 | 5.8 |
| 1 0 −1 | 6.3292 | 13.98 | 2 | 457.2 | 100.0 | 59.4 | 100.0 |
| 1 1 1 | 6.2693 | 14.12 | 2 | 180.1 | 15.2 | 23.1 | 14.8 |
| 0 2 1 | 6.0951 | 14.52 | 2 | 430.8 | 82.2 | 52.1 | 71.5 |
| 1 0 1 | 6.0390 | 14.66 | 2 | 205.9 | 18.4 | 26.6 | 18.3 |
| 0 1 −2 | 5.6663 | 15.63 | 2 | 408.4 | 63.6 | 54.8 | 68.3 |
| 1 −1 0 | 5.3510 | 16.55 | 2 | 182.9 | 11.3 | 21.7 | 9.6 |
| 1 1 2 | 5.1976 | 17.05 | 2 | 280.7 | 25.2 | 34.2 | 22.5 |
| 0 1 3 | 5.1179 | 17.31 | 2 | 386.1 | 46.1 | 49.6 | 45.7 |
| 1 2 0 | 5.1178 | 17.31 | 2 | 422.2 | 55.1 | 53.2 | 52.6 |
| 0 2 −1 | 5.0528 | 17.54 | 2 | 111.6 | 3.7 | 12.2 | 2.7 |
| 1 −1 1 | 4.7845 | 18.53 | 2 | 220.4 | 13.1 | 24.9 | 10.1 |
| 1 2 2 | 4.6493 | 19.07 | 2 | 184.9 | 8.7 | 24.7 | 9.4 |
| 1 −2 0 | 4.0028 | 22.19 | 2 | 208.2 | 8.0 | 29.2 | 9.8 |
| 1 2 3 | 3.9618 | 22.42 | 2 | 99.6 | 1.8 | 22.3 | 5.6 |
| 0 3 0 | 3.9439 | 22.53 | 2 | 140.7 | 3.6 | 19.4 | 4.2 |
| −1 2 2 | 3.9049 | 22.75 | 2 | 268.1 | 12.6 | 28.1 | 8.7 |
| 1 1 −3 | 3.8199 | 23.27 | 2 | 224.1 | 8.4 | 16.9 | 3.0 |
| 0 0 4 | 3.7396 | 23.77 | 2 | 140.6 | 3.2 | 16.5 | 2.7 |
| 0 2 4 | 3.6375 | 24.45 | 2 | 189.9 | 5.5 | 35.4 | 11.9 |
| 0 3 −1 | 3.5817 | 24.84 | 2 | 163.2 | 3.9 | 10.2 | 1.0 |
| 1 3 −1 | 3.5296 | 25.21 | 2 | 107.2 | 1.6 | 26.7 | 6.4 |
| 1 3 3 | 3.4466 | 25.83 | 2 | 262.9 | 9.3 | 33.7 | 9.7 |
| 1 1 4 | 3.3907 | 26.26 | 2 | 32.3 | 0.1 | 33.2 | 9.2 |
| 0 2 −3 | 3.3869 | 26.29 | 2 | 36.6 | 0.2 | 22.0 | 4.0 |
| 1 −1 3 | 3.3706 | 26.42 | 2 | 245.5 | 7.7 | 30.5 | 7.6 |
| −1 1 4 | 3.3470 | 26.61 | 2 | 428.6 | 23.2 | 64.7 | 33.8 |
| 1 2 4 | 3.3315 | 26.74 | 2 | 167.3 | 3.5 | 53.1 | 22.6 |
| 0 1 −4 | 3.3168 | 26.86 | 2 | 176.3 | 3.9 | 16.6 | 2.2 |
| 2 2 1 | 3.2963 | 27.03 | 2 | 160.8 | 3.2 | 18.8 | 2.8 |
| 1 2 −3 | 3.2775 | 27.19 | 2 | 186.0 | 4.2 | 48.0 | 17.9 |
| 1 −2 2 | 3.2445 | 27.47 | 2 | 464.9 | 25.6 | 87.7 | 58.5 |
| 1 0 4 | 3.1920 | 27.93 | 2 | 197.3 | 4.4 | 54.6 | 22.0 |
| −1 3 1 | 3.1904 | 27.94 | 2 | 253.9 | 7.4 | 40.2 | 11.9 |
| 2 2 −1 | 3.1723 | 28.11 | 2 | 196.6 | 4.4 | 16.9 | 2.1 |
| 2 0 −2 | 3.1646 | 28.18 | 2 | 23.4 | 0.1 | 30.6 | 6.8 |
| 0 3 −2 | 3.1537 | 28.28 | 2 | 144.6 | 2.3 | 25.1 | 4.5 |
| 1 1 −4 | 3.1365 | 28.43 | 2 | 157.5 | 2.7 | 41.9 | 12.5 |
| 0 1 5 | 3.1074 | 28.71 | 2 | 292.2 | 9.2 | 44.9 | 14.1 |
| 1 −3 0 | 3.0980 | 28.79 | 2 | 320.2 | 11.0 | 55.7 | 21.6 |
| −1 2 4 | 3.0934 | 28.84 | 2 | 146.7 | 2.3 | 37.9 | 10.0 |
| −2 1 1 | 3.0846 | 28.92 | 2 | 226.1 | 5.4 | 72.7 | 36.4 |
| 1 4 1 | 3.0827 | 28.94 | 2 | 221.4 | 5.2 | 17.5 | 2.1 |
| 0 4 1 | 3.0640 | 29.12 | 2 | 185.7 | 3.6 | 50.8 | 17.5 |
| 0 4 2 | 3.0475 | 29.28 | 2 | 126.9 | 1.7 | 62.1 | 26.0 |
| 0 2 5 | 3.0196 | 29.56 | 2 | 311.3 | 9.8 | 60.7 | 24.4 |
| 2 3 1 | 2.9805 | 29.96 | 2 | 517.8 | 26.3 | 103.5 | 69.1 |
| −2 1 2 | 2.9750 | 30.01 | 2 | 118.8 | 1.4 | 26.2 | 4.4 |
| 2 3 0 | 2.9510 | 30.26 | 2 | 283.3 | 7.7 | 63.9 | 25.8 |
| 2 2 −2 | 2.9305 | 30.48 | 2 | 150.8 | 2.2 | 25.4 | 4.0 |
| 0 4 3 | 2.9140 | 30.66 | 2 | 159.3 | 2.4 | 39.5 | 9.6 |
| 1 −3 1 | 2.8979 | 30.83 | 2 | 114.8 | 1.2 | 31.0 | 5.9 |
| 2 3 2 | 2.8959 | 30.85 | 2 | 414.3 | 15.8 | 80.9 | 40.0 |
| 2 0 −3 | 2.8898 | 30.92 | 2 | 72.3 | 0.5 | 29.8 | 5.4 |
| 0 2 −4 | 2.8332 | 31.55 | 2 | 169.2 | 2.5 | 25.8 | 3.9 |
| 1 −2 3 | 2.8318 | 31.57 | 2 | 107.5 | 1.0 | 33.8 | 6.7 |
| −1 1 5 | 2.8262 | 31.63 | 2 | 183.7 | 2.9 | 47.6 | 13.2 |
| 1 2 5 | 2.8236 | 31.66 | 2 | 194.1 | 3.3 | 35.5 | 7.3 |
| 1 0 −5 | 2.8026 | 31.91 | 2 | 220.2 | 4.2 | 43.3 | 10.8 |
| 1 2 −4 | 2.7813 | 32.16 | 2 | 167.2 | 2.4 | 51.0 | 14.7 |
| 0 3 5 | 2.7726 | 32.26 | 2 | 210.0 | 3.7 | 43.8 | 10.8 |
| 1 3 −3 | 2.7530 | 32.50 | 2 | 273.3 | 6.2 | 59.1 | 19.4 |
| 0 3 −3 | 2.7516 | 32.51 | 2 | 192.4 | 3.0 | 22.6 | 2.8 |
| 2 −1 2 | 2.7210 | 32.89 | 2 | 246.7 | 4.9 | 37.4 | 7.6 |
| −2 2 1 | 2.7158 | 32.96 | 2 | 177.6 | 2.5 | 26.1 | 3.7 |
| −1 2 5 | 2.6980 | 33.18 | 2 | 317.1 | 7.9 | 67.0 | 24.0 |
| 2 −2 0 | 2.6755 | 33.47 | 2 | 199.9 | 3.1 | 36.5 | 7.0 |
| 1 3 5 | 2.6748 | 33.47 | 2 | 272.6 | 5.7 | 40.5 | 8.6 |
| 1 −3 2 | 2.6454 | 33.86 | 2 | 435.6 | 14.3 | 82.4 | 34.9 |
| 1 1 −5 | 2.6379 | 33.96 | 2 | 182.7 | 2.5 | 26.0 | 3.5 |
| 2 4 1 | 2.6047 | 34.40 | 2 | 136.3 | 1.4 | 24.9 | 3.1 |
| 2 4 2 | 2.5734 | 34.84 | 2 | 273.0 | 5.3 | 48.8 | 11.6 |
| 0 2 6 | 2.5590 | 35.04 | 2 | 206.8 | 3.0 | 34.0 | 5.6 |
| 2 4 0 | 2.5589 | 35.04 | 2 | 431.3 | 13.0 | 76.6 | 28.3 |
| 2 −2 1 | 2.5586 | 35.04 | 2 | 273.2 | 5.2 | 51.5 | 12.8 |
| −2 2 3 | 2.5468 | 35.21 | 2 | 224.2 | 3.5 | 33.5 | 5.4 |
| 2 1 −4 | 2.5331 | 35.41 | 2 | 367.2 | 9.2 | 59.5 | 16.7 |
| 2 3 4 | 2.5046 | 35.82 | 2 | 223.5 | 3.3 | 29.9 | 4.1 |
| −1 4 3 | 2.4997 | 35.90 | 2 | 241.5 | 3.9 | 33.0 | 5.0 |
| −1 3 5 | 2.4706 | 36.33 | 2 | 379.3 | 9.3 | 63.4 | 18.1 |
| 0 5 1 | 2.4416 | 36.78 | 2 | 188.2 | 2.2 | 33.6 | 5.0 |
| 0 3 6 | 2.4250 | 37.04 | 2 | 195.8 | 2.4 | 27.8 | 3.4 |
| −1 1 6 | 2.4249 | 37.04 | 2 | 202.2 | 2.5 | 34.6 | 5.2 |
| 1 0 −6 | 2.3888 | 37.62 | 2 | 243.6 | 3.6 | 39.9 | 6.7 |
| 2 3 −3 | 2.3888 | 37.62 | 2 | 263.1 | 4.1 | 34.8 | 5.1 |
| 1 −3 3 | 2.3859 | 37.67 | 2 | 225.4 | 3.0 | 42.0 | 7.4 |
| 1 −4 1 | 2.3689 | 37.95 | 2 | 271.7 | 4.3 | 50.8 | 10.8 |
| 0 5 0 | 2.3663 | 37.99 | 2 | 229.6 | 3.1 | 35.4 | 5.2 |
| −1 2 6 | 2.3624 | 38.06 | 2 | 175.3 | 1.8 | 38.3 | 6.1 |
| −2 3 2 | 2.3433 | 38.38 | 2 | 226.7 | 2.9 | 36.5 | 5.4 |
| 0 1 −6 | 2.3161 | 38.85 | 2 | 160.3 | 1.4 | 29.3 | 3.4 |
| 1 5 −1 | 2.3028 | 39.08 | 2 | 257.4 | 3.6 | 37.2 | 5.5 |
| 1 0 6 | 2.2942 | 39.24 | 2 | 228.5 | 2.8 | 33.9 | 4.5 |
| −2 1 5 | 2.2924 | 39.27 | 2 | 275.7 | 4.1 | 42.4 | 7.0 |
| 3 2 2 | 2.2320 | 40.38 | 2 | 164.2 | 1.4 | 29.2 | 3.2 |
| 3 1 2 | 2.2162 | 40.68 | 2 | 267.1 | 3.6 | 50.2 | 9.3 |
| 2 −3 1 | 2.2160 | 40.68 | 2 | 207.0 | 2.2 | 35.3 | 4.6 |
| 1 −4 2 | 2.2082 | 40.83 | 2 | 158.9 | 1.3 | 34.2 | 4.3 |
| 3 3 0 | 2.2072 | 40.85 | 2 | 234.2 | 2.7 | 40.4 | 5.9 |
| 1 4 6 | 2.2004 | 40.98 | 2 | 216.7 | 2.3 | 44.0 | 7.0 |
| 2 5 3 | 2.2003 | 40.98 | 2 | 202.8 | 2.0 | 34.4 | 4.3 |
| 3 2 −2 | 2.1797 | 41.39 | 2 | 189.0 | 1.7 | 31.7 | 3.6 |
| 1 −2 5 | 2.1774 | 41.44 | 2 | 237.6 | 2.7 | 40.8 | 5.9 |
| 1 5 5 | 2.1753 | 41.48 | 2 | 203.9 | 2.0 | 45.8 | 7.5 |
| −1 5 2 | 2.1547 | 41.89 | 2 | 186.4 | 1.6 | 30.5 | 3.2 |
| 1 5 −2 | 2.1513 | 41.96 | 2 | 206.3 | 2.0 | 46.2 | 7.4 |
| 0 0 7 | 2.1369 | 42.26 | 2 | 352.9 | 5.8 | 65.3 | 14.7 |
| 1 2 7 | 2.1181 | 42.65 | 2 | 232.7 | 2.5 | 35.6 | 4.3 |
| 1 6 2 | 2.1030 | 42.97 | 2 | 324.7 | 4.7 | 55.2 | 10.2 |
| 0 2 −6 | 2.1025 | 42.98 | 2 | 277.4 | 3.4 | 48.3 | 7.8 |
| 3 1 3 | 2.1009 | 43.02 | 2 | 333.9 | 5.0 | 68.9 | 15.8 |
| 0 5 −2 | 2.0985 | 43.07 | 2 | 206.0 | 1.9 | 34.0 | 3.9 |
| 2 −3 2 | 2.0911 | 43.23 | 2 | 188.3 | 1.6 | 31.0 | 3.2 |
| 3 3 3 | 2.0898 | 43.26 | 2 | 197.2 | 1.7 | 32.3 | 3.4 |
| −1 2 7 | 2.0855 | 43.35 | 2 | 224.1 | 2.2 | 38.8 | 4.9 |
| 3 2 −3 | 2.0617 | 43.88 | 2 | 263.3 | 2.9 | 53.8 | 9.3 |
| −2 4 2 | 2.0493 | 44.16 | 2 | 230.3 | 2.2 | 46.1 | 6.8 |
| 0 6 3 | 2.0317 | 44.56 | 2 | 224.6 | 2.1 | 32.8 | 3.4 |
| 1 5 6 | 2.0146 | 44.96 | 2 | 249.9 | 2.5 | 44.3 | 6.1 |
| 3 0 3 | 2.0130 | 45.00 | 2 | 255.9 | 2.6 | 53.3 | 8.7 |
| 1 0 7 | 2.0028 | 45.24 | 2 | 254.4 | 2.6 | 52.7 | 8.5 |
| 2 5 5 | 1.9907 | 45.53 | 2 | 298.8 | 3.5 | 56.9 | 9.8 |
| 1 5 −3 | 1.9901 | 45.54 | 2 | 203.7 | 1.6 | 37.8 | 4.3 |
| 3 1 −4 | 1.9862 | 45.64 | 2 | 203.8 | 1.6 | 44.6 | 6.0 |
| 1 4 7 | 1.9857 | 45.65 | 2 | 136.9 | 0.7 | 35.3 | 3.8 |
| 2 6 1 | 1.9615 | 46.25 | 2 | 224.8 | 1.9 | 34.5 | 3.5 |
| −2 4 4 | 1.9524 | 46.47 | 2 | 240.8 | 2.2 | 48.7 | 6.9 |
| 1 6 5 | 1.9298 | 47.05 | 2 | 145.4 | 0.8 | 33.9 | 3.3 |
| 0 3 −6 | 1.8888 | 48.14 | 2 | 171.8 | 1.0 | 42.2 | 4.9 |
| 1 −1 7 | 1.8766 | 48.47 | 2 | 187.8 | 1.2 | 37.6 | 3.8 |
| 0 0 8 | 1.8698 | 48.66 | 2 | 158.8 | 0.8 | 33.7 | 3.1 |
| −2 4 5 | 1.8639 | 48.82 | 2 | 244.5 | 2.0 | 52.0 | 7.2 |
| −1 5 6 | 1.8498 | 49.22 | 2 | 210.2 | 1.4 | 33.6 | 3.0 |
| 3 1 −5 | 1.8471 | 49.29 | 2 | 303.0 | 3.0 | 61.1 | 9.8 |
| 1 6 −2 | 1.8420 | 49.44 | 2 | 265.6 | 2.3 | 60.0 | 9.4 |
| 3 3 −4 | 1.8294 | 49.80 | 2 | 277.4 | 2.5 | 52.3 | 7.1 |
| 1 6 6 | 1.8241 | 49.96 | 2 | 175.2 | 1.0 | 38.4 | 3.8 |
| 2 4 7 | 1.8162 | 50.19 | 2 | 222.9 | 1.6 | 42.5 | 4.6 |
| −2 5 3 | 1.7875 | 51.05 | 2 | 234.4 | 1.7 | 47.8 | 5.7 |
| 1 7 0 | 1.7425 | 52.47 | 2 | 268.0 | 2.0 | 54.0 | 6.9 |
| 2 3 8 | 1.6976 | 53.97 | 2 | 193.6 | 1.0 | 40.7 | 3.8 |
| 4 1 2 | 1.6854 | 54.39 | 2 | 209.5 | 1.1 | 44.0 | 4.3 |
| −1 6 6 | 1.6701 | 54.93 | 2 | 153.9 | 0.6 | 41.3 | 3.8 |
| −4 1 3 | 1.5906 | 57.93 | 2 | 210.7 | 1.0 | 47.9 | 4.7 |
| 1 8 3 | 1.5795 | 58.38 | 2 | 228.2 | 1.2 | 44.6 | 4.0 |
| −1 4 9 | 1.5793 | 58.39 | 2 | 148.3 | 0.5 | 39.3 | 3.1 |

## Limits

As a test, six supercells were drawn from the harmonic phonons' own distribution of displacements, with zero-point motion. This is the rms force that the harmonic constants miss in them, as a share of the whole, at the first of 100, 300 and 600 K where it passes 40%. A large share need not shift an element's mean frequency much.

| T (K) | All atoms of S101 | K | Br | Np |
| --- | --- | --- | --- | --- |
| 100 | 29% | 52% | 34% | 20% |
| 300 | 60% | 87% | 62% | 40% |

Texture, absorption, anomalous scattering and diffuse scattering are left out. The peaks' angles have no error bar, since PET-OMat's relaxed structure is too far from DFT's for their lines to be compared. No thermal expansion could be calculated for S101, so its cell is the static one, and a warm sample's lines would shift. The neutron pattern is the nuclei's alone, with no magnetic lines. For these phonons DFT's structure of S101 was relaxed afresh in PET-OMat, which changed it by 37.7% in volume and up to 3.43 Å in an atom's place. Only the thermal motion and expansion come from the result, which can differ from the search's structure too. With the force constants interpolated between the supercell's own wave vectors, S101 has imaginary modes down to 0.09i THz, which are left out of any sum that meets them. At q = (0, 1/2, 0) in the conventional cell's reciprocal axes, interpolation gives 0.09i THz, and a supercell that holds that wave vector gives 0.08 THz. So that mode is an artefact of the interpolation. In S101 60% of the rms force at 300 K isn't harmonic, so its values at that temperature and above are rough. For K in S101 52% of the rms force isn't harmonic at 100 K, so that element's motion is rough from there. No separate long-range electric term is added to the phonons, so the splitting of longitudinal from transverse optical modes is missing at Γ and rough near it.
